# The electronic properties of each polymorph of Hg2Ge3Ru3Pb4F44

The nominal charges in Hg2Ge3Ru3Pb4F44 are Hg +2, Ge +4, Ru +4, Pb +4 and F -1. A search with a learned interatomic potential found its low states, of which a few were chosen to stand for the rest. The states were relaxed in DFT (VASP 6.6.1, r²SCAN+rVV10, PAW, a cutoff of 600 eV, no spin-orbit coupling and no U), keeping their symmetry. They were picked by the potential's energies, as the lowest states of the close polymorphs and of some unlike ones, with samples of the orderings, so some low states are left out. The relaxations used a coarser k-mesh than the final energies and bands. Spins started parallel, so other magnetic orders weren't tried here. A structure is given by its space group, its conventional cell in Å and degrees, and one atom of each site, with its Wyckoff position and fractional coordinates. Wave vectors and meshes refer to the primitive cell that was calculated, which isn't always the one printed. An atom's neighbours are those within 1.2 times the distance of its nearest, with each distance scaled by the two atoms' covalent radii, and any within the sum of those radii.

The states, with their space group (at a looser tolerance than in the listed structures), their energy in meV per atom above the lowest in DFT and in the learned potential, their volume in Å³/atom, and their r²SCAN+rVV10 gap in eV:
F1-1 (one ordering of polymorph F1), P1: 0.0, 0.0, 13.84, 0.44, spin-polarised
F2-1 (one ordering of polymorph F1), P1: 0.0, 0.0, 13.77, 0.44, spin-polarised
F2-2 (an ordering of polymorph F1), P1: +4.1, +1.6, 13.55, 0.47, spin-polarised
F1-2 (an ordering of polymorph F1), P1: +4.8, +0.6, 13.70, 0.78, spin-polarised
F1-4 (an ordering of polymorph F1), P1: +7.6, +1.8, 13.74, 0.40, spin-polarised
F1-16 (an ordering of polymorph F1), P1: +7.7, +6.2, 13.88, 0.30, spin-polarised
F3-1 (one ordering of polymorph F3), P1: +8.2, +5.1, 13.75, 0.33, spin-polarised
F3-3 (an ordering of polymorph F3), P1: +9.4, +6.1, 13.71, 0.34, spin-polarised
S100 (an ordered state), P1: +10.2, +7.0, 14.49, 0.64, spin-polarised
S150 (an ordered state), P1: +12.0, +8.3, 13.85, 0.72, spin-polarised
S97 (an ordered state), P1: +14.2, +7.0, 14.12, 0.42, spin-polarised
F3-12 (an ordering of polymorph F3), P1: +14.4, +9.6, 13.98, metal, spin-polarised
F3-50 (an ordering of polymorph F3), P1: +15.9, +14.1, 13.63, 0.38, spin-polarised
S105 (an ordered state), P1: +15.9, +7.2, 14.68, 0.26, spin-polarised
S349 (an ordered state), P1: +16.6, +11.7, 14.25, 0.71, spin-polarised
S139 (an ordered state), P1: +17.5, +8.0, 14.36, metal, spin-polarised
S122 (an ordered state), P1: +17.6, +7.6, 14.65, 0.26, spin-polarised
S206 (an ordered state), P1: +17.6, +9.4, 14.24, 0.20, spin-polarised
S134 (an ordered state of polymorph S97), P1: +18.1, +7.8, 14.44, 0.26, spin-polarised
S860 (an ordered state), P1: +22.0, +16.4, 14.88, 0.06, spin-polarised
S541 (an ordered state), P1: +23.0, +13.9, 14.09, 0.10, spin-polarised
S936 (an ordered state), P1: +29.5, +17.2, 15.17, 0.40, spin-polarised
F4-1 (an ordered state), P1: +60.4, +52.4, 14.78, 0.44, spin-polarised
F4-2 (an ordered state), P1: +74.4, +57.5, 16.45, metal, spin-polarised
F1-SQS (a special quasirandom structure of polymorph F1), P1: +116.6, +118.6, 13.80, 0.06, spin-polarised

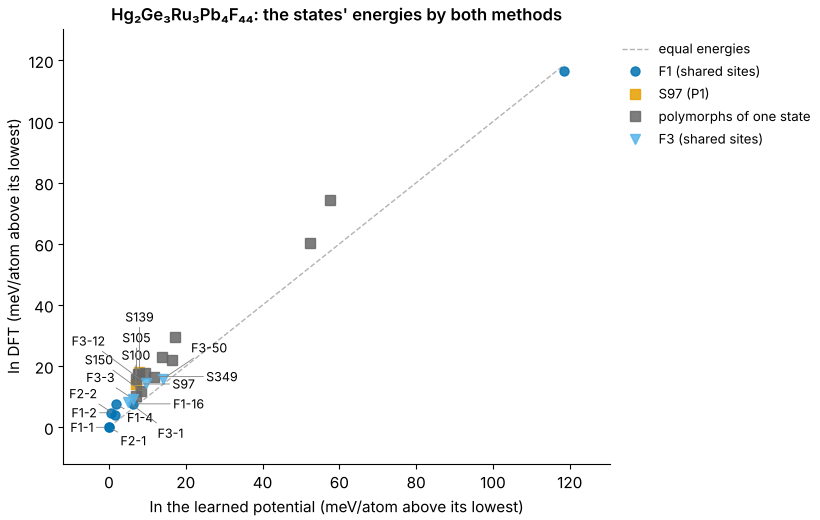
The static energies of the 25 states relaxed in r²SCAN+rVV10 against the learned potential's, by polymorph. Both put F1-1 lowest. After a common shift the two differ by 4.3 meV/atom, as a root mean square.

## Each polymorph's properties

Each polymorph has its own properties, averaged over its own orderings and no others. An ordering's share is the potential's, for all the orderings that it stands for, times the Boltzmann factor of what DFT changes in the energy of its cell. Where one ordering's DFT energy is rough, its polymorph keeps the potential's shares, and DFT moves no weight. An error of 1 meV per atom in a large cell is several kT, so DFT's shares can fall on one ordering by chance, and the average under the potential's own shares follows in brackets. The spread is that over the orderings. The polymorphs' properties are for static structures, with no thermal expansion and no shift of the gap by vibrations.

Polymorph F1 at 100 K: F2-1 100%. That is 1.0 effective orderings, and the weights are the potential's.
volume: 13.77 Å³/atom
r²SCAN+rVV10 gap: 0.443 eV
r²SCAN+rVV10 direct gap: 0.749 eV
net moment: 0.143 μB/atom
mean inverse hole mass: 0.16 per electron mass
mean inverse electron mass: 0.45 per electron mass

Polymorph F1 at 200 K: F2-1 100%. That is 1.0 effective orderings, and DFT moved 0.5% of the weight.
volume: 13.77 Å³/atom, spread 0.00 (13.77)
r²SCAN+rVV10 gap: 0.443 eV, spread 0.000 (0.444)
r²SCAN+rVV10 direct gap: 0.749 eV, spread 0.000 (0.748)
net moment: 0.143 μB/atom
mean inverse hole mass: 0.16 per electron mass, spread 0.00 (0.16)
mean inverse electron mass: 0.45 per electron mass, spread 0.00 (0.45)

Polymorph F1 at 300 K: F2-1 100%. That is 1.0 effective orderings, and DFT moved 3.1% of the weight.
volume: 13.77 Å³/atom, spread 0.00 (13.76)
r²SCAN+rVV10 gap: 0.443 eV, spread 0.000 (0.444)
r²SCAN+rVV10 direct gap: 0.749 eV, spread 0.003 (0.740)
net moment: 0.143 μB/atom
mean inverse hole mass: 0.16 per electron mass, spread 0.00 (0.15)
mean inverse electron mass: 0.45 per electron mass, spread 0.00 (0.44)

Polymorph F1 at 450 K: F2-1 100%. That is 1.0 effective orderings, and DFT moved 12% of the weight.
volume: 13.77 Å³/atom, spread 0.01 (13.74)
r²SCAN+rVV10 gap: 0.444 eV, spread 0.001 (0.446)
r²SCAN+rVV10 direct gap: 0.748 eV, spread 0.017 (0.715)
net moment: 0.143 μB/atom
mean inverse hole mass: 0.16 per electron mass, spread 0.01 (0.14)
mean inverse electron mass: 0.45 per electron mass, spread 0.02 (0.40)

Polymorph F1 at 600 K: F2-1 98%, F2-2 2.2%. That is 1.1 effective orderings, and DFT moved 23% of the weight.
volume: 13.76 Å³/atom, spread 0.03 (13.71)
r²SCAN+rVV10 gap: 0.444 eV, spread 0.003 (0.449)
r²SCAN+rVV10 direct gap: 0.743 eV, spread 0.042 (0.679)
net moment: 0.143 μB/atom
mean inverse hole mass: 0.15 per electron mass, spread 0.01 (0.13)
mean inverse electron mass: 0.44 per electron mass, spread 0.06 (0.35)

Polymorph F1 at 750 K: F2-1 93%, F2-2 7.0%. That is 1.1 effective orderings, and DFT moved 32% of the weight.
volume: 13.75 Å³/atom, spread 0.05 (13.68)
r²SCAN+rVV10 gap: 0.445 eV, spread 0.006 (0.452)
r²SCAN+rVV10 direct gap: 0.730 eV, spread 0.071 (0.639)
net moment: 0.143 μB/atom
mean inverse hole mass: 0.15 per electron mass, spread 0.02 (0.12)
mean inverse electron mass: 0.42 per electron mass, spread 0.10 (0.30)

Polymorph F1 at 900 K: F2-1 85%, F2-2 15%. That is 1.4 effective orderings, and DFT moved 37% of the weight.
volume: 13.74 Å³/atom, spread 0.08 (13.66)
r²SCAN+rVV10 gap: 0.447 eV, spread 0.008 (0.455)
r²SCAN+rVV10 direct gap: 0.706 eV, spread 0.101 (0.604)
net moment: 0.143 μB/atom
mean inverse hole mass: 0.14 per electron mass, spread 0.03 (0.11)
mean inverse electron mass: 0.39 per electron mass, spread 0.14 (0.25)

Polymorph F1 at 1050 K: F2-1 74%, F2-2 26%. That is 1.6 effective orderings, and DFT moved 36% of the weight.
volume: 13.71 Å³/atom, spread 0.09 (13.63)
r²SCAN+rVV10 gap: 0.450 eV, spread 0.010 (0.458)
r²SCAN+rVV10 direct gap: 0.675 eV, spread 0.123 (0.574)
net moment: 0.143 μB/atom
mean inverse hole mass: 0.13 per electron mass, spread 0.04 (0.10)
mean inverse electron mass: 0.35 per electron mass, spread 0.17 (0.21)

Polymorph F1 at 1200 K: F1-1 61%, F1-16 32%, F1-2 4.5%, F1-4 2.6%. That is 2.1 effective orderings, and DFT moved 37% of the weight.
volume: 13.84 Å³/atom, spread 0.04 (13.80)
r²SCAN+rVV10 gap: 0.408 eV, spread 0.101 (0.449)
r²SCAN+rVV10 direct gap: 0.591 eV, spread 0.206 (0.526)
net moment: 0.143 μB/atom
mean inverse hole mass: 0.10 per electron mass, spread 0.07 (0.05)
mean inverse electron mass: 0.32 per electron mass, spread 0.18 (0.18)

Polymorph F1 at 1500 K: F1-16 54%, F1-1 38%, F1-2 4.8%, F1-4 3.8%. That is 2.3 effective orderings, and DFT moved 26% of the weight.
volume: 13.85 Å³/atom, spread 0.05 (13.82)
r²SCAN+rVV10 gap: 0.380 eV, spread 0.110 (0.411)
r²SCAN+rVV10 direct gap: 0.495 eV, spread 0.215 (0.465)
net moment: 0.143 μB/atom
mean inverse hole mass: 0.07 per electron mass, spread 0.07 (0.04)
mean inverse electron mass: 0.24 per electron mass, spread 0.18 (0.16)

Polymorph F1 at 1800 K: F1-16 68%, F1-1 24%, F1-2 4.2%, F1-4 4.1%. That is 1.9 effective orderings, and DFT moved 19% of the weight.
volume: 13.86 Å³/atom, spread 0.05 (13.84)
r²SCAN+rVV10 gap: 0.358 eV, spread 0.105 (0.382)
r²SCAN+rVV10 direct gap: 0.429 eV, spread 0.196 (0.419)
net moment: 0.143 μB/atom
mean inverse hole mass: 0.05 per electron mass, spread 0.06 (0.03)
mean inverse electron mass: 0.18 per electron mass, spread 0.16 (0.14)

Polymorph F3 at 100 K: F3-1 100%. That is 1.0 effective orderings, and DFT moved 0.5% of the weight.
volume: 13.75 Å³/atom, spread 0.00 (13.75)
r²SCAN+rVV10 gap: 0.327 eV, spread 0.001 (0.327)
r²SCAN+rVV10 direct gap: 0.333 eV, spread 0.001 (0.333)
net moment: 0.143 μB/atom
mean inverse hole mass: 0.01 per electron mass, spread 0.00 (0.01)
mean inverse electron mass: 0.26 per electron mass, spread 0.01 (0.26)

Polymorph F3 at 200 K: F3-1 92%, F3-3 7.8%. That is 1.2 effective orderings, and DFT moved 3.1% of the weight.
volume: 13.75 Å³/atom, spread 0.01 (13.75)
r²SCAN+rVV10 gap: 0.328 eV, spread 0.004 (0.329)
r²SCAN+rVV10 direct gap: 0.334 eV, spread 0.003 (0.334)
net moment: 0.143 μB/atom
density of states at the Fermi level: 0.115 per eV and atom, for under 0.05% of the weight
mean inverse hole mass: 0.01 per electron mass, spread 0.00 (0.01)
mean inverse electron mass: 0.25 per electron mass, spread 0.03 (0.25)

Polymorph F3 at 300 K: F3-1 80%, F3-3 20%. That is 1.5 effective orderings, and DFT moved 4.7% of the weight.
volume: 13.74 Å³/atom, spread 0.02 (13.74)
share that is metallic: 0.00, spread 0.01 (0.01)
r²SCAN+rVV10 gap: 0.330 eV, spread 0.008 (0.329)
r²SCAN+rVV10 direct gap: 0.335 eV, spread 0.005 (0.336)
net moment: 0.143 μB/atom
density of states at the Fermi level: 0.115 per eV and atom, for under 0.05% of the weight
mean inverse hole mass: 0.01 per electron mass, spread 0.00 (0.01)
mean inverse electron mass: 0.24 per electron mass, spread 0.05 (0.23)

Polymorph F3 at 450 K: F3-1 64%, F3-3 34%. That is 1.9 effective orderings, and DFT moved 9.0% of the weight.
volume: 13.74 Å³/atom, spread 0.03 (13.76)
share that is metallic: 0.01, spread 0.10 (0.09)
r²SCAN+rVV10 gap: 0.330 eV, spread 0.033 (0.303)
r²SCAN+rVV10 direct gap: 0.337 eV, spread 0.007 (0.338)
net moment: 0.143 μB/atom
density of states at the Fermi level: 0.115 per eV and atom, over 0.9% of the weight
mean inverse hole mass: 0.01 per electron mass, spread 0.00 (0.01)
mean inverse electron mass: 0.22 per electron mass, spread 0.06 (0.21)

Polymorph F3 at 600 K: F3-1 49%, F3-3 39%, F3-12 6.2%, F3-50 5.5%. That is 2.5 effective orderings, and DFT moved 22% of the weight.
volume: 13.74 Å³/atom, spread 0.07 (13.80)
share that is metallic: 0.06, spread 0.24 (0.28)
r²SCAN+rVV10 gap: 0.316 eV, spread 0.082 (0.240)
r²SCAN+rVV10 direct gap: 0.341 eV, spread 0.012 (0.339), over 94% of the weight
net moment: 0.143 μB/atom
density of states at the Fermi level: 0.115 per eV and atom, over 6.2% of the weight
mean inverse hole mass: 0.01 per electron mass, spread 0.00 (0.01), over 94% of the weight
mean inverse electron mass: 0.20 per electron mass, spread 0.06 (0.20), over 94% of the weight

Polymorph F3 at 750 K: F3-3 35%, F3-1 33%, F3-50 17%, F3-12 16%. That is 3.5 effective orderings, and DFT moved 31% of the weight.
volume: 13.75 Å³/atom, spread 0.10 (13.84)
share that is metallic: 0.16, spread 0.36 (0.46)
r²SCAN+rVV10 gap: 0.290 eV, spread 0.126 (0.181)
r²SCAN+rVV10 direct gap: 0.347 eV, spread 0.017 (0.342), over 84% of the weight
net moment: 0.143 μB/atom
density of states at the Fermi level: 0.115 per eV and atom, over 16% of the weight
mean inverse hole mass: 0.01 per electron mass, spread 0.01 (0.01), over 84% of the weight
mean inverse electron mass: 0.18 per electron mass, spread 0.06 (0.19), over 84% of the weight

Polymorph F3 at 900 K: F3-50 30%, F3-3 26%, F3-12 24%, F3-1 20%. That is 3.9 effective orderings, and DFT moved 33% of the weight.
volume: 13.76 Å³/atom, spread 0.13 (13.86)
share that is metallic: 0.24, spread 0.43 (0.57)
r²SCAN+rVV10 gap: 0.268 eV, spread 0.151 (0.148)
r²SCAN+rVV10 direct gap: 0.356 eV, spread 0.021 (0.348), over 76% of the weight
net moment: 0.143 μB/atom
density of states at the Fermi level: 0.115 per eV and atom, over 24% of the weight
mean inverse hole mass: 0.01 per electron mass, spread 0.01 (0.01), over 76% of the weight
mean inverse electron mass: 0.16 per electron mass, spread 0.06 (0.17), over 76% of the weight

Polymorph F3 at 1050 K: F3-50 41%, F3-12 28%, F3-3 19%, F3-1 12%. That is 3.4 effective orderings, and DFT moved 33% of the weight.
volume: 13.76 Å³/atom, spread 0.14 (13.87)
share that is metallic: 0.28, spread 0.45 (0.61)
r²SCAN+rVV10 gap: 0.259 eV, spread 0.163 (0.137)
r²SCAN+rVV10 direct gap: 0.363 eV, spread 0.021 (0.355), over 72% of the weight
net moment: 0.143 μB/atom
density of states at the Fermi level: 0.115 per eV and atom, over 28% of the weight
mean inverse hole mass: 0.01 per electron mass, spread 0.01 (0.01), over 72% of the weight
mean inverse electron mass: 0.14 per electron mass, spread 0.06 (0.16), over 72% of the weight

Polymorph F3 at 1200 K: F3-50 49%, F3-12 30%, F3-3 13%, F3-1 8.0%. That is 2.8 effective orderings, and DFT moved 32% of the weight.
volume: 13.75 Å³/atom, spread 0.15 (13.86)
share that is metallic: 0.30, spread 0.46 (0.61)
r²SCAN+rVV10 gap: 0.258 eV, spread 0.168 (0.138)
r²SCAN+rVV10 direct gap: 0.369 eV, spread 0.019 (0.361), over 70% of the weight
net moment: 0.143 μB/atom
density of states at the Fermi level: 0.115 per eV and atom, over 30% of the weight
mean inverse hole mass: 0.01 per electron mass, spread 0.01 (0.01), over 70% of the weight
mean inverse electron mass: 0.13 per electron mass, spread 0.05 (0.14), over 70% of the weight

Polymorph F3 at 1500 K: F3-50 60%, F3-12 29%, F3-3 7.7%, F3-1 3.9%. That is 2.2 effective orderings, and DFT moved 28% of the weight.
volume: 13.74 Å³/atom, spread 0.15 (13.84)
share that is metallic: 0.29, spread 0.45 (0.57)
r²SCAN+rVV10 gap: 0.265 eV, spread 0.169 (0.159)
r²SCAN+rVV10 direct gap: 0.374 eV, spread 0.015 (0.370), over 71% of the weight
net moment: 0.143 μB/atom
density of states at the Fermi level: 0.115 per eV and atom, over 29% of the weight
mean inverse hole mass: 0.02 per electron mass, spread 0.00 (0.01), over 71% of the weight
mean inverse electron mass: 0.12 per electron mass, spread 0.04 (0.13), over 71% of the weight

Polymorph F3 at 1800 K: F3-50 66%, F3-12 27%, F3-3 5.0%, F3-1 2.3%. That is 2.0 effective orderings, and DFT moved 24% of the weight.
volume: 13.73 Å³/atom, spread 0.15 (13.81)
share that is metallic: 0.27, spread 0.44 (0.50)
r²SCAN+rVV10 gap: 0.275 eV, spread 0.166 (0.185)
r²SCAN+rVV10 direct gap: 0.377 eV, spread 0.012 (0.375), over 73% of the weight
net moment: 0.143 μB/atom
density of states at the Fermi level: 0.115 per eV and atom, over 27% of the weight
mean inverse hole mass: 0.02 per electron mass, spread 0.00 (0.02), over 73% of the weight
mean inverse electron mass: 0.11 per electron mass, spread 0.03 (0.12), over 73% of the weight

Polymorph S100, which is taken as one ordered structure:
volume: 14.49 Å³/atom
r²SCAN+rVV10 gap: 0.644 eV
r²SCAN+rVV10 direct gap: 0.932 eV
net moment: 0.143 μB/atom
mean inverse hole mass: 0.02 per electron mass
mean inverse electron mass: 0.22 per electron mass

Polymorph S150, which is taken as one ordered structure:
volume: 13.85 Å³/atom
r²SCAN+rVV10 gap: 0.720 eV
r²SCAN+rVV10 direct gap: 0.732 eV
net moment: 0.143 μB/atom
mean inverse hole mass: 0.05 per electron mass
mean inverse electron mass: 0.13 per electron mass

Polymorph S97, which is taken as one ordered structure:
volume: 14.12 Å³/atom
r²SCAN+rVV10 gap: 0.422 eV
r²SCAN+rVV10 direct gap: 0.425 eV
net moment: 0.143 μB/atom
mean inverse hole mass: 0.02 per electron mass
mean inverse electron mass: 0.09 per electron mass

Polymorph S105, which is taken as one ordered structure:
volume: 14.68 Å³/atom
r²SCAN+rVV10 gap: 0.258 eV
r²SCAN+rVV10 direct gap: 0.277 eV
net moment: 0.143 μB/atom
mean inverse hole mass: 0.06 per electron mass
mean inverse electron mass: 0.06 per electron mass

Polymorph S349, which is taken as one ordered structure:
volume: 14.25 Å³/atom
r²SCAN+rVV10 gap: 0.712 eV
r²SCAN+rVV10 direct gap: 0.732 eV
net moment: 0.143 μB/atom
mean inverse hole mass: 0.01 per electron mass
mean inverse electron mass: 0.17 per electron mass

Polymorph S139, which is taken as one ordered structure:
volume: 14.36 Å³/atom
share that is metallic: 1.00
r²SCAN+rVV10 gap: 0.000 eV
net moment: 0.143 μB/atom
density of states at the Fermi level: 0.108 per eV and atom

Polymorph S122, which is taken as one ordered structure:
volume: 14.65 Å³/atom
r²SCAN+rVV10 gap: 0.259 eV
r²SCAN+rVV10 direct gap: 0.262 eV
net moment: 0.143 μB/atom
mean inverse hole mass: 0.05 per electron mass
mean inverse electron mass: 0.06 per electron mass

Polymorph S206, which is taken as one ordered structure:
volume: 14.24 Å³/atom
r²SCAN+rVV10 gap: 0.202 eV
r²SCAN+rVV10 direct gap: 0.204 eV
net moment: 0.143 μB/atom
mean inverse hole mass: 0.07 per electron mass
mean inverse electron mass: 0.08 per electron mass

Polymorph S860, which is taken as one ordered structure:
volume: 14.88 Å³/atom
r²SCAN+rVV10 gap: 0.062 eV
r²SCAN+rVV10 direct gap: 0.079 eV
net moment: 0.143 μB/atom
mean inverse hole mass: 0.01 per electron mass
mean inverse electron mass: 0.22 per electron mass

Polymorph S541, which is taken as one ordered structure:
volume: 14.09 Å³/atom
r²SCAN+rVV10 gap: 0.099 eV
r²SCAN+rVV10 direct gap: 0.099 eV
net moment: 0.143 μB/atom
mean inverse hole mass: 0.02 per electron mass
mean inverse electron mass: 0.04 per electron mass

Polymorph S936, which is taken as one ordered structure:
volume: 15.17 Å³/atom
r²SCAN+rVV10 gap: 0.404 eV
r²SCAN+rVV10 direct gap: 0.413 eV
net moment: 0.143 μB/atom
mean inverse hole mass: 0.02 per electron mass
mean inverse electron mass: 0.14 per electron mass

Polymorph F4-1, which is taken as one ordered structure:
volume: 14.78 Å³/atom
r²SCAN+rVV10 gap: 0.436 eV
r²SCAN+rVV10 direct gap: 0.436 eV
net moment: 0.143 μB/atom
mean inverse hole mass: 0.16 per electron mass
mean inverse electron mass: 0.73 per electron mass

Polymorph F4-2, which is taken as one ordered structure:
volume: 16.45 Å³/atom
share that is metallic: 1.00
r²SCAN+rVV10 gap: 0.000 eV
net moment: 0.143 μB/atom
density of states at the Fermi level: 0.096 per eV and atom

The average r²SCAN+rVV10 gap of polymorph F1 at 900 K, as each ordering's share times its value:
F2-1: 0.8470 × 0.443 = 0.3756
F2-2: 0.1530 × 0.467 = 0.0714
The sum is 0.4469 over shares of 1.0000, which gives 0.447 eV.

The average r²SCAN+rVV10 gap of polymorph F3 at 300 K, as each ordering's share times its value:
F3-1: 0.8032 × 0.327 = 0.2624
F3-3: 0.1965 × 0.343 = 0.0675
The sum is 0.3299 over shares of 0.9997, which gives 0.330 eV.

The average r²SCAN+rVV10 gap of polymorph F3 at 900 K, as each ordering's share times its value:
F3-50: 0.2974 × 0.378 = 0.1125
F3-3: 0.2616 × 0.343 = 0.0898
F3-12: 0.2386 × 0.000 = 0.0000
F3-1: 0.2024 × 0.327 = 0.0661
The sum is 0.2684 over shares of 1.0000, which gives 0.268 eV.

The mean density of states of polymorph F1 at 300 K, per eV and atom, every 0.2 eV from -8 eV, with each ordering's valence top or Fermi level at 0:
0.17 0.10 0.18 0.29 0.33 0.36 0.49 0.59 0.57 0.57 0.53 0.60 0.75 0.71 0.62 0.70 0.83 0.78 0.83 0.91 1.06 1.18 1.31 1.48 1.70 1.65 1.50 1.43 1.28 0.69 0.28 0.11 0.04 0.21 0.36 0.19 0.00 0.00 0.00 0.02 0.06 0.00 0.02 0.08 0.15 0.31 0.30 0.13 0.08 0.12 0.04 0.01 0.04 0.07 0.10 0.16 0.20 0.13 0.08 0.14 0.18 0.20 0.08 0.13 0.09 0.01 0.00 0.00 0.06 0.09 0.09

The mean density of states of polymorph F1 at 900 K, per eV and atom, every 0.2 eV from -8 eV, with each ordering's valence top or Fermi level at 0:
0.17 0.11 0.20 0.29 0.35 0.37 0.50 0.59 0.57 0.57 0.56 0.60 0.74 0.71 0.64 0.71 0.84 0.80 0.86 0.94 1.07 1.20 1.33 1.50 1.70 1.62 1.47 1.38 1.17 0.61 0.28 0.11 0.06 0.22 0.34 0.16 0.01 0.00 0.00 0.02 0.07 0.01 0.03 0.09 0.17 0.32 0.28 0.12 0.07 0.12 0.04 0.01 0.04 0.08 0.12 0.17 0.19 0.13 0.09 0.14 0.17 0.18 0.07 0.12 0.09 0.01 0.00 0.00 0.06 0.11 0.10

The mean density of states of polymorph F3 at 300 K, per eV and atom, every 0.2 eV from -8 eV, with each ordering's valence top or Fermi level at 0:
0.26 0.21 0.19 0.37 0.54 0.47 0.52 0.56 0.64 0.68 0.69 0.67 0.69 0.74 0.77 0.79 0.90 0.96 1.04 1.22 1.31 1.50 1.61 1.57 1.56 1.42 1.02 0.66 0.44 0.20 0.08 0.24 0.21 0.02 0.01 0.15 0.10 0.00 0.00 0.01 0.07 0.04 0.24 0.28 0.08 0.02 0.15 0.17 0.14 0.13 0.17 0.10 0.08 0.14 0.16 0.13 0.08 0.16 0.21 0.10 0.07 0.05 0.02 0.05 0.08 0.07 0.06 0.13 0.14 0.15 0.11

The mean density of states of polymorph F3 at 900 K, per eV and atom, every 0.2 eV from -8 eV, with each ordering's valence top or Fermi level at 0:
0.22 0.22 0.30 0.44 0.47 0.47 0.57 0.57 0.65 0.72 0.70 0.70 0.73 0.75 0.79 0.81 0.87 0.97 1.07 1.25 1.38 1.53 1.63 1.54 1.43 1.32 1.07 0.60 0.33 0.15 0.12 0.21 0.16 0.08 0.08 0.10 0.06 0.01 0.00 0.01 0.09 0.06 0.22 0.22 0.11 0.12 0.15 0.15 0.11 0.09 0.12 0.11 0.14 0.18 0.13 0.13 0.12 0.18 0.15 0.09 0.06 0.05 0.04 0.02 0.05 0.12 0.10 0.09 0.15 0.13 0.11

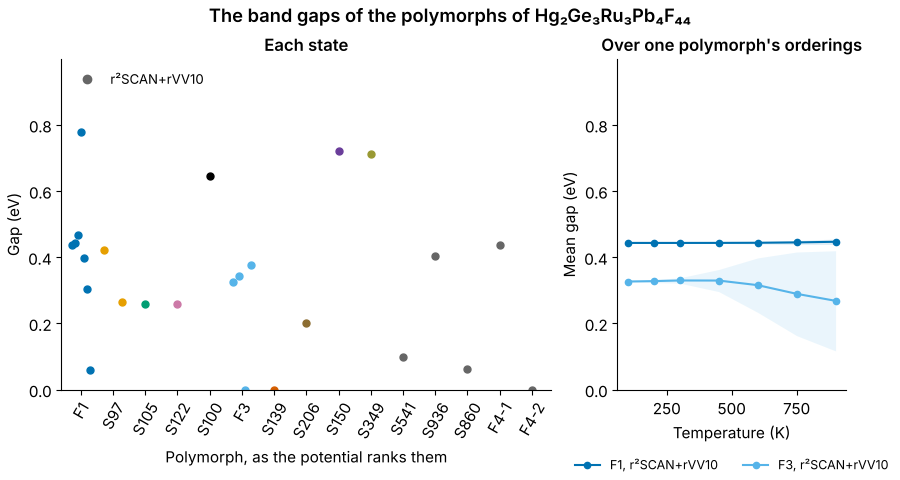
Left, the gaps of each polymorph's states that have DFT (a metal counts as 0); in r²SCAN+rVV10 F1 has 0.06 to 0.78 eV, counting the cell that began quasirandom. Right, each polymorph with shared sites averaged over its own static orderings alone, with their spread shaded. In r²SCAN+rVV10 F1 has 0.44 eV at 300 K and 0.45 at 900 K; F3 has 0.33 eV at 300 K and 0.27 at 900 K.

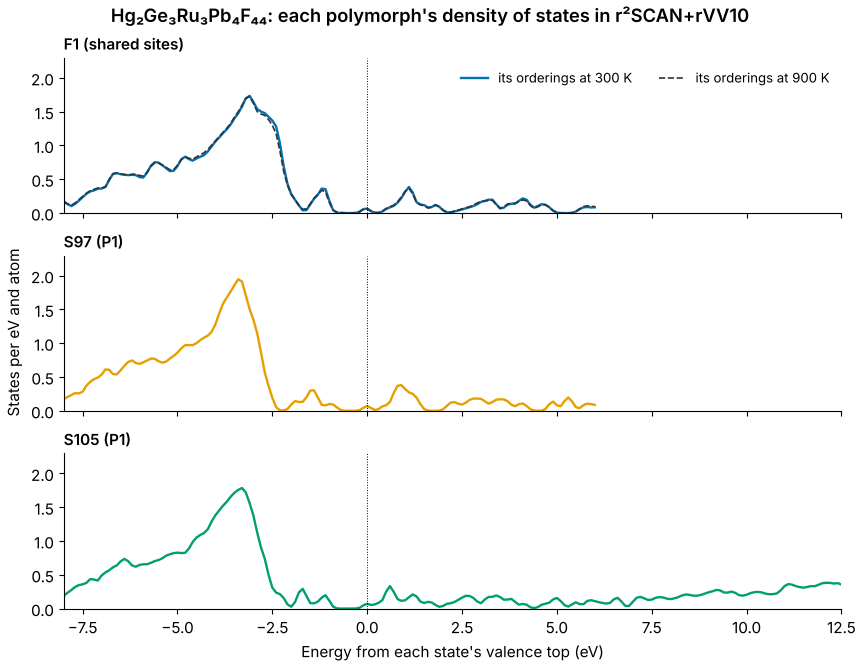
The density of states of F1, S97 and S105, the lowest 3 polymorphs in the potential at 300 K that have DFT. F1 is averaged over its own static orderings, as weighted at 300 and 900 K. Each state's valence top is put at 0, and each is smeared by 0.1 eV.

